# Piezoelectricity, polarisation and second harmonics: Zn3Ag2As2O9, polymorph S1

The nominal charges in Zn3Ag2As2O9 are Zn +2, Ag +1, As +5 and O -2.

## Strained cells

The point group 1 has no inversion centre, so a strain can polarise the crystal. The relaxed cell was strained in each of the six ways, in both senses, with the atoms held at their fractional places. Each cell gave its polarisation as a Berry phase, its stress and its forces, in r²SCAN+rVV10 in our DFT code, on a mesh of 6×6×6 k-points. Shears are engineering strains, and a positive stress is a tension. The phases are along the cell's three vectors, in cycles, and only their changes mean anything. For each cell our DFT code printed the axis, the mesh, and the electronic, ionic and total phases, and returned the stress in GPa, as xx, yy, zz, yz, xz and xy, and the forces in eV/Å:

```
strain xx +1%
b1 6×6×6 -0.86838302 77.15065349 76.28227047
b2 6×6×6 -0.63776873 87.13001931 86.49225057
b3 6×6×6 -0.92697303 83.75806185 82.83108883
stress 2.8568 0.7749 0.9068 0.1259 0.1969 -0.0900
O1 0.07307 -0.06023 0.02237
O2 -0.03583 0.01775 -0.01867
O3 0.01137 -0.01253 -0.00344
O4 -0.07238 0.04450 0.00868
O5 -0.12820 0.04204 0.04547
O6 0.01808 -0.04827 0.01606
O7 0.23547 -0.13811 -0.07247
O8 0.42317 0.04718 0.04596
O9 -0.15739 -0.12602 -0.02770
Zn1 0.01476 0.03971 -0.05379
Zn2 -0.06821 0.01008 -0.03570
Zn3 0.01855 0.06125 0.02879
As1 -0.26200 -0.11389 -0.05237
As2 -0.07549 0.22573 0.12925
Ag1 -0.03790 0.01770 -0.01647
Ag2 0.04292 -0.00686 -0.01597

strain xx -1%
b1 6×6×6 -0.87774704 77.15065349 76.27290645
b2 6×6×6 -0.63228935 87.13001931 86.49772995
b3 6×6×6 -0.92824549 83.75806185 82.82981637
stress -3.1139 -0.8729 -1.0079 -0.1397 -0.2247 0.1039
O1 -0.08696 0.06695 -0.02688
O2 0.04181 -0.01869 0.01194
O3 -0.01866 0.01783 0.00644
O4 0.07712 -0.04372 -0.01096
O5 0.13407 -0.05034 -0.04934
O6 -0.02285 0.04974 -0.01727
O7 -0.25955 0.15419 0.07706
O8 -0.47778 -0.05502 -0.05518
O9 0.17067 0.14014 0.03203
Zn1 -0.01355 -0.04373 0.06165
Zn2 0.08137 -0.00921 0.04264
Zn3 -0.01600 -0.06855 -0.03233
As1 0.30806 0.12456 0.06050
As2 0.08521 -0.24974 -0.13670
Ag1 0.04713 -0.02219 0.02005
Ag2 -0.05009 0.00780 0.01635

strain yy +1%
b1 6×6×6 -0.87498891 77.15065349 76.27566458
b2 6×6×6 -0.63091143 87.13001931 86.49910788
b3 6×6×6 -0.92899738 83.75806185 82.82906447
stress 0.7773 2.6285 0.8782 -0.1654 0.0178 -0.0909
O1 -0.06588 0.17139 -0.03697
O2 0.00420 -0.01623 -0.00843
O3 -0.00280 -0.03797 -0.00550
O4 -0.07094 -0.17581 0.10864
O5 -0.15000 0.22197 0.09569
O6 -0.01381 0.33258 -0.11635
O7 0.05329 -0.08926 -0.02962
O8 0.00244 -0.01502 -0.00933
O9 -0.07332 -0.04327 -0.01865
Zn1 0.01691 -0.16197 0.01374
Zn2 0.07917 0.02331 0.00823
Zn3 0.01507 -0.00970 0.01943
As1 0.18751 -0.03027 -0.23223
As2 0.02215 -0.17279 0.21335
Ag1 0.02452 -0.02370 0.02017
Ag2 -0.02852 0.02674 -0.02215

strain yy -1%
b1 6×6×6 -0.87117121 77.15065349 76.27948227
b2 6×6×6 -0.63913151 87.13001931 86.49088780
b3 6×6×6 -0.92625532 83.75806185 82.83180654
stress -0.8703 -2.8720 -0.9757 0.1813 -0.0230 0.1064
O1 0.07028 -0.19333 0.04204
O2 -0.00475 0.01762 0.00024
O3 0.00320 0.04130 0.00984
O4 0.07954 0.19538 -0.12383
O5 0.16877 -0.24158 -0.10445
O6 0.01294 -0.37100 0.13347
O7 -0.06077 0.09137 0.03085
O8 -0.00778 0.01381 0.00814
O9 0.08305 0.03585 0.01926
Zn1 -0.01912 0.18617 -0.01648
Zn2 -0.08543 -0.02581 -0.01161
Zn3 -0.01753 0.01991 -0.01791
As1 -0.20329 0.03132 0.25411
As2 -0.02248 0.20159 -0.22568
Ag1 -0.02586 0.02729 -0.01980
Ag2 0.02921 -0.02989 0.02182

strain zz +1%
b1 6×6×6 -0.87665994 77.15065349 76.27399355
b2 6×6×6 -0.63677030 87.13001931 86.49324900
b3 6×6×6 -0.92738451 83.75806185 82.83067735
stress 0.9104 0.8810 2.6396 0.0959 0.1542 0.0652
O1 0.00144 -0.01444 0.00530
O2 -0.02413 0.03111 0.48830
O3 -0.09078 -0.08896 -0.36930
O4 -0.02204 -0.05178 0.08133
O5 -0.00786 0.00488 0.02060
O6 0.01522 0.02683 -0.00994
O7 0.01281 -0.02037 -0.01745
O8 -0.02453 -0.03721 -0.05893
O9 -0.00581 -0.00891 0.01510
Zn1 0.03465 0.04264 0.03173
Zn2 -0.01588 0.00750 0.01167
Zn3 0.01867 0.03331 -0.01300
As1 0.09913 0.11496 0.27510
As2 -0.03537 -0.03518 -0.41719
Ag1 0.01622 -0.00663 -0.01742
Ag2 0.02824 0.00226 -0.02590

strain zz -1%
b1 6×6×6 -0.86946228 77.15065349 76.28119120
b2 6×6×6 -0.63325377 87.13001931 86.49676553
b3 6×6×6 -0.92784438 83.75806185 82.83021747
stress -1.0041 -0.9726 -2.9092 -0.1127 -0.1622 -0.0754
O1 -0.00060 0.01768 -0.00677
O2 0.02225 -0.03434 -0.54839
O3 0.10559 0.10254 0.40501
O4 0.02281 0.05924 -0.08515
O5 0.01103 -0.01139 -0.02141
O6 -0.01482 -0.03045 0.00677
O7 -0.01706 0.02334 0.01703
O8 0.02461 0.03984 0.06355
O9 0.01030 0.01239 -0.01407
Zn1 -0.03764 -0.04825 -0.03856
Zn2 0.01813 -0.00767 -0.01561
Zn3 -0.01989 -0.03655 0.01744
As1 -0.11248 -0.12603 -0.31031
As2 0.03774 0.03604 0.48018
Ag1 -0.01916 0.00599 0.02112
Ag2 -0.03085 -0.00234 0.02918

strain yz +2%
b1 6×6×6 -0.87809376 77.15065349 76.27255973
b2 6×6×6 -0.63877654 87.13001931 86.49124277
b3 6×6×6 -0.93284366 83.75806185 82.82521819
stress 0.2251 -0.4189 0.1577 1.5744 0.1635 0.0942
O1 -0.06444 -0.09854 -0.02989
O2 -0.02332 0.05391 0.05230
O3 -0.03850 -0.07754 -0.16650
O4 0.10875 0.26139 -0.21378
O5 -0.12072 0.16618 0.11226
O6 -0.01069 -0.24354 0.16374
O7 0.15834 -0.03010 -0.08282
O8 -0.00822 -0.01455 -0.04375
O9 -0.16760 -0.02585 -0.10452
Zn1 0.01541 0.01725 0.10398
Zn2 0.00363 0.04712 0.02066
Zn3 0.07634 0.01110 0.05304
As1 0.05123 -0.47827 0.21721
As2 0.02690 0.39349 -0.06069
Ag1 0.00275 0.01526 -0.02014
Ag2 -0.00988 0.00273 -0.00108

strain yz -2%
b1 6×6×6 -0.86815398 77.15065349 76.28249951
b2 6×6×6 -0.63121216 87.13001931 86.49880714
b3 6×6×6 -0.92240141 83.75806185 82.83566044
stress -0.3056 0.2747 -0.2584 -1.5533 -0.1600 -0.1031
O1 0.07020 0.10064 0.03165
O2 0.02068 -0.05025 -0.06401
O3 0.04076 0.08568 0.18049
O4 -0.09687 -0.23037 0.19403
O5 0.13463 -0.18411 -0.11789
O6 0.00985 0.21969 -0.15620
O7 -0.16499 0.02950 0.08460
O8 0.00577 0.01544 0.04738
O9 0.17433 0.02754 0.10627
Zn1 -0.01625 -0.01960 -0.10664
Zn2 -0.00551 -0.04906 -0.01723
Zn3 -0.07991 -0.01294 -0.05807
As1 -0.07033 0.46100 -0.19961
As2 -0.02797 -0.37671 0.05283
Ag1 -0.00607 -0.00956 0.01916
Ag2 0.01167 -0.00688 0.00327

strain xz +2%
b1 6×6×6 -0.87245662 77.15065349 76.27819687
b2 6×6×6 -0.63941255 87.13001931 86.49060676
b3 6×6×6 -0.93312254 83.75806185 82.82493932
stress 0.3490 -0.0057 0.2629 0.1544 1.4581 0.3128
O1 0.01503 -0.06189 -0.00008
O2 0.03137 -0.02342 -0.00226
O3 -0.07754 -0.01865 -0.25121
O4 0.04702 0.09481 -0.05111
O5 0.09907 -0.12025 -0.06568
O6 -0.03385 0.00128 -0.00197
O7 -0.13079 0.15198 0.08010
O8 0.07643 -0.00154 0.04365
O9 -0.07930 -0.16913 -0.09505
Zn1 -0.12152 0.01437 0.02501
Zn2 -0.09496 0.02656 -0.03093
Zn3 0.07904 0.05878 0.03717
As1 -0.09687 0.04049 0.24588
As2 0.34043 0.00969 0.00621
Ag1 -0.02924 0.01013 0.04215
Ag2 -0.02435 -0.01318 0.01813

strain xz -2%
b1 6×6×6 -0.87364323 77.15065349 76.27701025
b2 6×6×6 -0.63063873 87.13001931 86.49938058
b3 6×6×6 -0.92214222 83.75806185 82.83591964
stress -0.4926 -0.0874 -0.3694 -0.1692 -1.4720 -0.3155
O1 -0.01911 0.06989 -0.00034
O2 -0.03121 0.01959 -0.00195
O3 0.08283 0.02597 0.26539
O4 -0.04930 -0.09021 0.05037
O5 -0.09342 0.11214 0.06303
O6 0.03333 0.00079 0.00371
O7 0.12398 -0.13977 -0.08135
O8 -0.08011 -0.00049 -0.04907
O9 0.08445 0.18460 0.09209
Zn1 0.12115 -0.02585 -0.01640
Zn2 0.10421 -0.02815 0.03487
Zn3 -0.08134 -0.06521 -0.04682
As1 0.09639 -0.03849 -0.25212
As2 -0.34187 -0.02399 -0.01072
Ag1 0.02712 -0.01361 -0.03655
Ag2 0.02287 0.01279 -0.01413

strain xy +2%
b1 6×6×6 -0.88388377 77.15065349 76.26676972
b2 6×6×6 -0.64182525 87.13001931 86.48819406
b3 6×6×6 -0.93040707 83.75806185 82.82765479
stress -0.2730 -0.2697 0.0975 0.0907 0.3091 1.5805
O1 -0.08120 -0.09911 -0.06347
O2 0.03502 0.01600 -0.01821
O3 -0.03510 -0.00901 -0.04886
O4 0.01112 -0.19086 0.10707
O5 0.17102 -0.38263 -0.14692
O6 -0.00285 0.02036 -0.00865
O7 -0.34115 0.18636 0.15944
O8 0.10390 0.07755 -0.00409
O9 -0.28998 -0.18865 -0.15621
Zn1 0.06746 0.02829 0.03777
Zn2 -0.03203 0.09056 0.00835
Zn3 0.11727 0.05066 0.06355
As1 -0.22428 0.38943 0.07794
As2 0.46522 0.01533 0.00448
Ag1 0.04022 0.03253 0.00307
Ag2 -0.00465 -0.03679 -0.01526

strain xy -2%
b1 6×6×6 -0.86221626 77.15065349 76.28843723
b2 6×6×6 -0.62811993 87.13001931 86.50189938
b3 6×6×6 -0.92488970 83.75806185 82.83317215
stress 0.1152 0.1246 -0.1832 -0.1069 -0.3195 -1.5505
O1 0.09090 0.10672 0.07060
O2 -0.03796 -0.01627 0.00967
O3 0.03367 0.01048 0.05338
O4 0.00335 0.18888 -0.11282
O5 -0.14769 0.36130 0.13344
O6 -0.00474 -0.01948 0.00945
O7 0.31158 -0.16678 -0.15153
O8 -0.11705 -0.08005 0.00513
O9 0.31567 0.21025 0.16432
Zn1 -0.06447 -0.02994 -0.03221
Zn2 0.01491 -0.08725 -0.01228
Zn3 -0.11772 -0.06312 -0.07133
As1 0.21182 -0.36954 -0.06012
As2 -0.46193 -0.04811 -0.01988
Ag1 -0.03934 -0.03365 -0.00535
Ag2 0.00899 0.03658 0.01954
```

A change of one cycle is a polarisation of one electron's charge times that vector over the volume. For the strain xx the phases change by 0.00936, -0.00548, 0.00127 over 2%. Multiplying by the unstrained vectors, dividing by 200.50 Å³ and by the strain, and taking 1 e/Å² as 16.022 C/m² gives 0.220, -0.135, 0.032 C/m² along x, y and z. Here and below a 3×6 matrix has the polarisation along x, y and z as rows and the strains xx, yy, zz, yz, xz and xy as columns. With the atoms held, and averaged over the symmetry, the piezoelectric tensor e in C/m² is:

```
 0.220  -0.094  -0.154  -0.068   0.061  -0.206
-0.135   0.208  -0.084  -0.046  -0.058  -0.135
 0.032  -0.068   0.011  -0.130  -0.137  -0.069
```

Real atoms don't stay put. The strain's forces on them, Λ, shift them by Φ⁻¹Λ, where Φ is the force constants, and the Born charges turn those shifts into a polarisation. The shifts, in Å for a strain of 1, are the following for one atom of each site, along x, y and z:

| Site | xx | yy | zz | yz | xz | xy |
| --- | --- | --- | --- | --- | --- | --- |
| O1 | 0.83 -0.26 -0.92 | -0.19 0.75 0.20 | 0.19 0.13 -0.07 | 0.01 -0.27 -0.06 | -0.04 -0.08 -0.09 | -0.02 -0.21 -0.11 |
| O2 | -0.83 -0.31 0.45 | 0.63 -0.81 0.09 | 0.47 0.44 1.65 | -0.24 0.90 0.10 | -0.40 0.41 -0.17 | -0.12 1.07 0.16 |
| O3 | -0.75 -1.42 0.82 | 0.74 -0.98 -0.32 | -0.55 -1.97 -0.79 | -0.64 -1.44 -0.11 | 0.05 0.38 -0.97 | 0.00 -0.67 -0.14 |
| O4 | -0.39 0.34 1.36 | -0.80 -0.20 -0.30 | -0.12 0.10 1.18 | 0.46 -0.09 0.11 | -0.10 0.29 -0.59 | 0.63 -0.49 0.20 |
| O5 | -1.67 -0.84 0.78 | -0.56 1.18 -0.40 | -0.66 -0.38 -0.03 | -0.22 -0.39 0.06 | 0.85 0.10 -0.69 | -0.03 -1.03 -0.26 |
| O6 | -0.13 -0.47 0.20 | 0.82 1.20 0.35 | 0.14 -0.02 0.08 | -0.07 0.10 0.33 | 0.10 0.10 -0.46 | -0.05 0.05 -0.30 |
| O7 | 1.36 0.58 -0.24 | -1.11 -1.96 -1.12 | -0.52 -0.11 -0.53 | 0.35 0.63 -0.09 | 0.51 0.52 1.51 | -0.90 0.46 0.57 |
| O8 | 1.19 -0.21 -0.69 | -0.04 -0.41 0.00 | -0.26 -0.09 -0.72 | -0.12 0.11 -0.57 | 0.21 -0.65 0.74 | 0.16 1.30 -0.40 |
| O9 | -0.69 -0.84 1.32 | -0.97 0.24 0.81 | -0.79 0.15 1.40 | 0.10 0.03 -0.17 | 0.75 -0.27 -1.33 | -0.78 -0.41 0.14 |
| Zn1 | 2.08 0.18 -2.14 | -0.66 -0.78 0.13 | 0.49 0.61 -0.17 | 0.28 -0.08 0.06 | -1.24 0.11 1.08 | -0.07 0.04 0.43 |
| Zn2 | -0.64 -0.71 0.25 | 0.53 1.26 0.43 | -0.16 -0.16 0.54 | 0.04 -0.45 -0.01 | -0.20 0.50 -0.43 | 0.05 -0.07 -0.11 |
| Zn3 | -0.68 0.13 1.18 | 0.66 0.06 -0.09 | 0.13 0.55 -0.26 | 0.08 -0.15 0.57 | 0.45 0.33 -0.44 | 0.63 0.08 0.02 |
| As1 | -0.42 -0.43 0.54 | -0.02 0.45 -0.48 | -0.18 -0.23 0.17 | -0.05 -0.86 -0.03 | 0.12 -0.01 -0.54 | 0.14 -0.15 -0.16 |
| As2 | 0.12 -0.07 0.59 | 0.01 -0.20 0.16 | -0.22 0.06 0.26 | 0.08 0.57 0.08 | 0.25 0.25 -0.14 | -0.32 0.30 0.23 |
| Ag1 | -1.03 2.42 -1.60 | 1.26 -1.08 1.35 | 0.65 0.13 -0.88 | 0.16 1.25 -0.59 | -0.53 -0.93 1.48 | 0.77 0.44 -0.52 |
| Ag2 | 1.65 1.92 -1.91 | -0.29 1.29 -0.80 | 1.39 0.78 -1.82 | -0.21 0.15 0.30 | -0.77 -1.06 1.04 | -0.09 -0.72 0.26 |

They add this to e, in C/m²:

```
 0.096   0.392   0.530   0.147  -0.418   0.373
 0.691   0.107   0.446   0.016  -0.055   0.150
-0.492   0.154  -0.410   0.221   0.392   0.093
```

So the whole tensor is:

```
 0.316   0.298   0.376   0.080  -0.357   0.168
 0.557   0.316   0.362  -0.030  -0.113   0.015
-0.461   0.086  -0.399   0.091   0.255   0.024
```

Its largest entry has a size of 0.56 ± 0.01 C/m². Worked out again, it changes by 0.004 with every frequency raised by 0.03%, as the tests moved the first frozen mode, with its noise added in quadrature. With the field's response in HSE06 instead it is 0.54 C/m², which the error bar leaves out.

The same shifts lower the elastic constants by ΛᵀΦ⁻¹Λ/V, from a mean of 283.7 GPa for C₁₁, C₂₂ and C₃₃ with the atoms held to 141.9. At zero field, in GPa, they are:

```
142.0   84.8   79.3   -3.5   36.6   -6.9
 84.8  140.1   84.3   -3.5   22.4    3.8
 79.3   84.3  143.7   -3.3   19.4   -0.3
 -3.5   -3.5   -3.3   38.9    3.7    5.9
 36.6   22.4   19.4    3.7   33.6    0.5
 -6.9    3.8   -0.3    5.9    0.5   22.8
```

The response to a stress is d = e C⁻¹, in pC/N:

```
  6.95   -0.04    1.54    3.29  -19.55    9.06
  6.96   -0.60    0.53    0.43  -10.93    3.00
 -8.86    5.56   -3.21    0.79   15.35   -3.14
```

Over all directions, the largest longitudinal coefficient, the charge on two faces for a force across them, is 21.9 ± 0.3 pC/N, along (0.79, 0.22, -0.57). Worked out again, it changes by 0.26 with every frequency raised by 0.03%, as the tests moved the first frozen mode, with its noise added in quadrature; by 0.01 with the Born charges raised by the program's estimate of their error. In quadrature those give 0.26. With the field's response in HSE06 instead it is 21.3 pC/N, which the error bar leaves out. The strained cells' mesh, cutoff and step weren't tested, and aren't in these error bars. In Kelvin's form, which doubles the shear constants, the lowest eigenvalue of the elastic constants is 32.4 GPa.

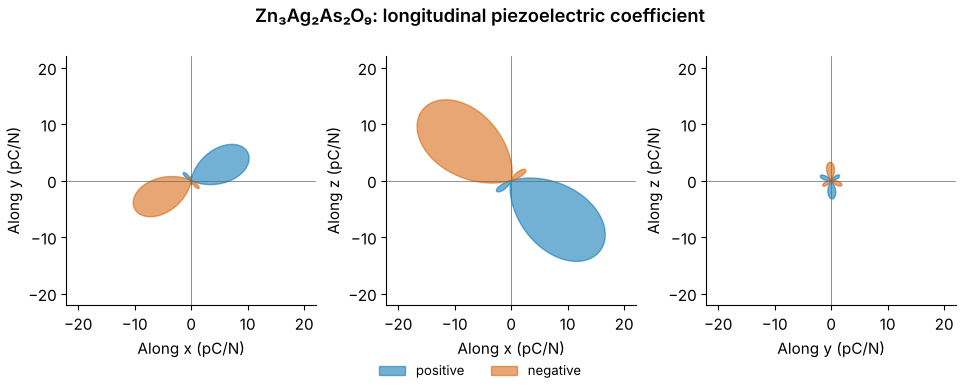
The longitudinal piezoelectric coefficient of polymorph S1 of Zn3Ag2As2O9 in the three Cartesian planes. The distance from the centre is its size along that direction, and the colour its sign. A plane that looks empty has almost none.

## Polarisation

The point group 1 is polar. No atom is more than 0.54 Å from a centrosymmetric arrangement in the same cell. The Born charges times the shifts from it, over the volume, give a polarisation of about 27.7 µC/cm², along (0.63, -0.72, -0.31). That is a linear estimate, with no Berry phase along the path and no barrier, so it doesn't show that a field could reverse it.

## Second harmonics

Third-order perturbation theory in r²SCAN gives the electrons' static second-order susceptibility, half of which is the second-harmonic tensor. In pm/V, with the harmonic's polarisation as rows and the pump's pairs xx, yy, zz, yz, xz and xy as columns, it returned the susceptibility:

```
-4.0497   1.1199  -7.3425  -0.9833   3.8295  -2.7439
-2.7439   2.6730   1.0205  -1.7044  -0.9833   1.1199
 3.8295  -1.7044   7.9019   1.0205  -7.3425  -0.9833
```

Halved and averaged over the symmetry, that is:

```
-2.025   0.560  -3.671  -0.492   1.915  -1.372
-1.372   1.336   0.510  -0.852  -0.492   0.560
 1.915  -0.852   3.951   0.510  -3.671  -0.492
```

The largest static second-harmonic coefficient is d₃₃ = 3.95 ± 0.04 pm/V, and the root mean square for a powder is 3.63. That error bar is the program's own estimate, and leaves out the cutoff and the relaxation's tolerance, which can matter more. These are the limits at long wavelength. The indices' dispersion, which decides whether the phases can be matched, isn't included.

The error bars are numerical, and rounded up. They leave out the functional's own error, which is usually the larger, and all effects of temperature.

These are this log's own runs. The modes and the unstrained crystal's tensors are from those of the earlier logs, whose wall times name their builds.

```
Our DFT code, r²SCAN+rVV10, the stress and forces of a strained cell: 16 atoms (P1 at rest), 6×6×6 k-points, 500 eV, 11 s (median of 12 runs) on one NVIDIA H100 GPU
```

## Limits

All values are at 0 K, for a single domain.
